# Optical properties: GdTc4Pt12, polymorph F1 (part 1 of 2)

GdTc4Pt12 is treated as an alloy, with no charges.

Values are weighted means over 2 orderings of this polymorph, ordering F1-1 (Cm) (67%) and ordering F1-45 (Cm) (30%), which together stand for 97% of its weight at 300 K. Each one's share includes the orderings that it stands for, which have no DFT of their own.



## Ordering F1-1 (Cm)

### Set-up

The cell has 34 atoms, and these vectors in Å, which fix the axes x, y and z and all fractional coordinates: a₁ = (0.0000, -3.8958, 0.0000); a₂ = (-8.1426, 1.9479, 0.0005); a₃ = (0.0291, 0.0000, -16.5244). The ground state is that of r²SCAN+rVV10 in VASP, at 600 eV on a 9×4×2 mesh, with 588 valence electrons. A Hubbard U − J of 2.6 eV on the f shell of Gd is added, as calculated in VASP for this composition, chosen within the range tried to match HSE06's moment, and the structure is kept as it was relaxed, without a U and with the relaxation's own spins. That relaxation ended with no gap. The spins are in the lowest collinear order that was found for a cell of 34 atoms, with all parallel.

```
       N       E                     dE             d eps       ncg     rms          rms(c)
DAV:   1     0.154020846894E+05    0.15402E+05   -0.35275E+05 53768   0.260E+03
DAV:   2     0.857839889679E+03   -0.14544E+05   -0.14146E+05 55168   0.106E+03
DAV:   3    -0.160849430323E+04   -0.24663E+04   -0.23236E+04 68212   0.432E+02
DAV:   4    -0.189455380262E+04   -0.28606E+03   -0.25469E+03 77504   0.158E+02
DAV:   5    -0.192967407943E+04   -0.35120E+02   -0.32012E+02 88272   0.484E+01
DAV:   6    -0.193329748477E+04   -0.36234E+01   -0.34160E+01 97808   0.141E+01    0.430E+02
DAV:   7    -0.152184906505E+04    0.41145E+03   -0.14671E+02 75336   0.449E+01    0.290E+02
DAV:   8    -0.153534362984E+04   -0.13495E+02   -0.91980E+01 75080   0.619E+01    0.135E+02
DAV:   9    -0.153682090590E+04   -0.14773E+01   -0.65614E+01 76560   0.341E+01    0.792E+01
DAV:  10    -0.152817922060E+04    0.86417E+01   -0.33259E+01 72912   0.202E+01    0.364E+01
DAV:  11    -0.152542278763E+04    0.27564E+01   -0.10645E+01 76384   0.113E+01    0.252E+01
DAV:  12    -0.152513022675E+04    0.29256E+00   -0.58159E+00 79512   0.812E+00    0.176E+01
DAV:  13    -0.152478421769E+04    0.34601E+00   -0.18933E+00 75752   0.588E+00    0.145E+01
DAV:  14    -0.152466970742E+04    0.11451E+00   -0.44464E-01 72160   0.292E+00    0.107E+01
DAV:  15    -0.152466921281E+04    0.49461E-03   -0.30616E-01 79184   0.264E+00    0.810E+00
DAV:  16    -0.152463897184E+04    0.30241E-01   -0.18387E-01 78400   0.251E+00    0.478E+00
DAV:  17    -0.152463593930E+04    0.30325E-02   -0.81695E-02 89280   0.149E+00    0.375E+00
DAV:  18    -0.152463471390E+04    0.12254E-02   -0.21241E-02 83208   0.610E-01    0.240E+00
DAV:  19    -0.152463442679E+04    0.28711E-03   -0.16863E-02 81432   0.526E-01    0.168E+00
DAV:  20    -0.152463140225E+04    0.30245E-02   -0.94323E-03 81264   0.405E-01    0.829E-01
DAV:  21    -0.152463171290E+04   -0.31065E-03   -0.25939E-03 81752   0.183E-01    0.503E-01
DAV:  22    -0.152463173655E+04   -0.23649E-04   -0.11442E-03 78056   0.140E-01    0.269E-01
DAV:  23    -0.152463167564E+04    0.60910E-04   -0.46693E-04 79936   0.134E-01    0.134E-01
DAV:  24    -0.152463163802E+04    0.37627E-04   -0.27699E-04 80592   0.729E-02    0.133E-01
DAV:  25    -0.152463162850E+04    0.95162E-05   -0.57115E-05 51592   0.340E-02
   1 F= -.15246316E+04 E0= -.15245703E+04  d E =-.122585E+00  mag=    14.1185
```

Its density was then held while many empty bands were found on other meshes. ε₂ is the sum of the squared dipoles of all the vertical transitions at each energy, broadened by Gaussians of 0.2 eV, and ε₁ follows from it by the Kramers–Kronig relation. This treats electrons and holes as independent, so it has no excitons, no local fields and no transitions that need a phonon. These are the optical run's main settings.

```
ENCUT = 600
NBANDS = 457
ISMEAR = 0
SIGMA = 0.2
ISPIN = 2
LDAU = True
LDAUL = -1 3 -1
LDAUU = 0.0 2.6 0.0
METAGGA = R2SCAN
LUSE_VDW = True
BPARAM = 11.95
CPARAM = 0.0093
ICHARG = 11
LOPTICS = True
OMEGAMAX = 120
NEDOS = 12001
CSHIFT = 0.01
```

### Convergence

Bands cross the Fermi level, so there is no gap, and the free electrons screen light with a plasma energy ωp, which their velocities at the Fermi level set. A run is complete up to its top band's lowest level, measured from the Fermi level, and VASP rounds the number of bands up to suit its processors.

On the 2×2×2 mesh VASP gives this tensor of ωp², in eV²:

```
 plasma frequency squared (from intraband transitions)
       0.000       0.000       0.000
       0.000       0.000      -0.000
       0.000      -0.000       0.000
```

On the 3×2×2 mesh VASP gives this tensor of ωp², in eV²:

```
 plasma frequency squared (from intraband transitions)
       1.615       0.000       0.250
       0.000       6.267      -0.000
       0.250      -0.000       1.370
```

On the 4×2×2 mesh VASP gives this tensor of ωp², in eV²:

```
 plasma frequency squared (from intraband transitions)
       0.763       0.000      -0.102
       0.000       2.506       0.000
      -0.102       0.000       0.869
```

| Mesh | Distinct points | Bands | Complete to (eV) | ωp² along x (eV²) | Along y | Along z |
| --- | --- | --- | --- | --- | --- | --- |
| 2×2×2 | 6 | 464 | 20.8 | 0.00 | 0.00 | 0.00 |
| 3×2×2 | 8 | 464 | 20.72 | 1.61 | 6.27 | 1.37 |
| 4×2×2 | 10 | 464 | 20.71 | 0.76 | 2.51 | 0.87 |

A metal's sums are rough, so the meshes are averaged. Symmetry cancels the velocity at every point of the 2×2×2 mesh, so its ωp² is left out of the mean, and it takes the others'. The free electrons add −ωp² / (ω (ω + iγ)) to the tensor, with an assumed damping γ of 0.1 eV. VASP's mean ωp² is 2.232 eV², whose root is 1.49 eV. That is rough, and its filling is smeared by 0.2 eV. The calculation of the carriers, which interpolates the bands to a far denser mesh, gave principal plasma energies of 1.073, 1.270 and 1.896 eV. Those are used from here on, along their own axes: 1.073 eV along (-0.28, 0.00, 0.96), 1.270 eV along (0.96, 0.00, 0.28) and 1.896 eV along (0.00, 1.00, 0.00).

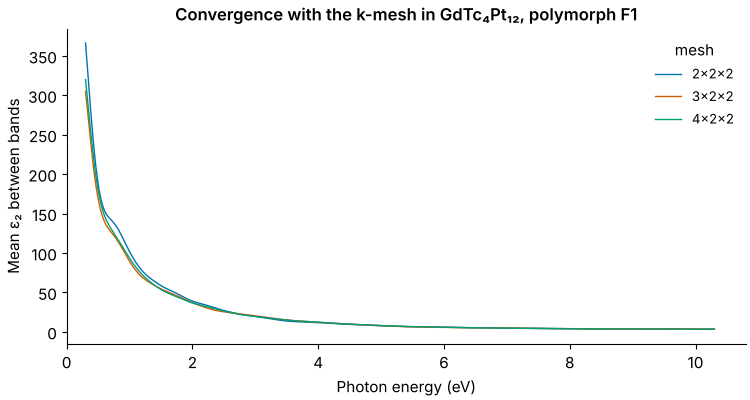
Ordering F1-1 (Cm). The mean ε₂ of transitions between bands on each k-mesh, as calculated, with no shift and no further smoothing.

### The spectrum

 These are rows of VASP's imaginary part, every 0.1 eV and then every 0.5, on the 4×2×2 mesh, which has only the transitions between bands.

```
  frequency dependent IMAGINARY DIELECTRIC FUNCTION (independent particle, no local field effects) density-density
     E(ev)      X         Y         Z
    0.100000  264.021244  282.621704  231.042396
    0.200000  372.658099  384.278963  324.271015
    0.300000  337.591201  331.325072  291.178019
    0.400000  255.217703  244.609967  220.141951
    0.500000  188.471391  184.931498  165.977084
    0.600000  151.642262  153.659803  137.794387
    0.700000  132.848972  137.712189  124.071406
    0.800000  118.399517  126.505349  112.565911
    0.900000  104.738431  114.285967   99.438584
    1.000000   92.872513  100.069612   87.078827
    1.100000   82.288081   86.128636   77.504196
    1.200000   72.922912   74.974993   69.929962
    1.300000   65.792775   67.075145   62.677574
    1.400000   60.254267   61.314925   55.347822
    1.500000   55.162848   56.587116   49.168396
    1.600000   50.967244   52.264745   45.095453
    1.700000   47.741019   48.098714   42.303467
    1.800000   44.385438   44.183493   39.530495
    1.900000   40.474904   40.887989   36.807616
    2.000000   36.627151   38.439606   34.713380
    2.100000   33.450381   36.534227   33.131818
    2.200000   30.950694   34.571808   31.623979
    2.300000   28.731502   32.221115   30.071453
    2.400000   26.556224   29.643366   28.491075
    2.500000   24.620235   27.200936   26.809284
    2.600000   23.165090   24.998843   25.052778
    2.700000   22.124568   22.922575   23.468016
    2.800000   21.273386   21.037499   22.318353
    2.900000   20.433498   19.569285   21.542799
    3.000000   19.515434   18.581891   20.691607
    3.100000   18.528661   17.872963   19.503161
    3.200000   17.492278   17.178414   18.259514
    3.300000   16.376434   16.412057   17.218775
    3.400000   15.267314   15.656238   16.289181
    3.500000   14.363380   14.980484   15.412332
    3.600000   13.749212   14.377913   14.657820
    3.700000   13.340070   13.849203   13.980800
    3.800000   12.981865   13.407266   13.325012
    3.900000   12.551895   12.983732   12.755600
    4.000000   12.022840   12.433969   12.292269
    4.100000   11.451948   11.718935   11.855057
    4.200000   10.904069   10.999996   11.376764
    4.300000   10.405245   10.455355   10.851858
    4.400000    9.962921   10.109026   10.317605
    4.500000    9.583837    9.852816    9.815594
    4.600000    9.254061    9.541354    9.350150
    4.700000    8.941519    9.086237    8.903681
    4.800000    8.647125    8.523216    8.489395
    4.900000    8.408496    7.988600    8.119798
    5.000000    8.240005    7.575689    7.770786
    5.100000    8.075576    7.250492    7.426384
    5.200000    7.822838    6.962585    7.087793
    5.300000    7.491045    6.729492    6.765950
    5.400000    7.158096    6.558568    6.519125
    5.500000    6.842468    6.414010    6.397848
    5.600000    6.528535    6.269938    6.342183
    5.700000    6.243106    6.126475    6.256418
    5.800000    6.016967    5.986195    6.124225
    5.900000    5.835719    5.844396    5.976965
    6.000000    5.681940    5.698524    5.826128
    6.100000    5.559016    5.546329    5.652857
    6.200000    5.467429    5.374666    5.451671
    6.300000    5.401972    5.181140    5.259530
    6.400000    5.353707    5.003593    5.123079
    6.500000    5.300335    4.878631    5.051479
    6.600000    5.219567    4.794424    5.009994
    6.700000    5.113450    4.728091    4.965472
    6.800000    4.994764    4.677728    4.903256
    6.900000    4.862059    4.643475    4.795478
    7.000000    4.722948    4.624296    4.625088
    7.100000    4.601408    4.609574    4.438729
    7.200000    4.490003    4.575722    4.308812
    7.300000    4.369042    4.520798    4.241684
    7.400000    4.255404    4.465056    4.174723
    7.500000    4.160732    4.407897    4.076221
    7.600000    4.077562    4.332947    3.990615
    7.700000    4.020282    4.250417    3.960527
    7.800000    3.988267    4.178558    3.961578
    7.900000    3.935704    4.106828    3.936841
    8.000000    3.835977    4.015558    3.863234
    8.100000    3.724185    3.910224    3.766603
    8.200000    3.645752    3.819496    3.676712
    8.300000    3.604718    3.762270    3.612342
    8.400000    3.587516    3.735557    3.596527
    8.500000    3.587548    3.734370    3.617629
    8.600000    3.594225    3.747844    3.628431
    8.700000    3.598491    3.751141    3.612795
    8.800000    3.602948    3.726966    3.594265
    8.900000    3.602057    3.685063    3.590072
    9.000000    3.583572    3.649294    3.581629
    9.100000    3.561423    3.622488    3.551361
    9.200000    3.547294    3.596808    3.527873
    9.300000    3.515220    3.579385    3.539374
    9.400000    3.450312    3.568349    3.564019
    9.500000    3.383886    3.550619    3.558129
    9.600000    3.339810    3.537738    3.510113
    9.700000    3.307717    3.548561    3.454935
    9.800000    3.281941    3.551863    3.425966
    9.900000    3.258814    3.503289    3.419710
   10.000000    3.220208    3.423223    3.426108
   10.100000    3.173131    3.360690    3.452323
   10.200000    3.157646    3.330919    3.490090
   10.300000    3.187288    3.320518    3.499294
   10.500000    3.228492    3.326000    3.405742
   11.000000    3.020010    2.977036    3.084383
   11.500000    2.789702    2.658131    2.812673
   12.000000    2.586866    2.353552    2.564231
   12.500000    2.299325    2.320392    2.534145
   13.000000    2.147748    1.971168    2.181898
   13.500000    2.041526    2.026450    2.012800
   14.000000    1.984385    2.137736    1.972759
   14.500000    1.919197    2.109393    1.845715
   15.000000    1.860084    2.017252    1.835972
   15.500000    1.985685    2.041453    1.874366
   16.000000    2.006433    1.929155    1.947930
   16.500000    2.064029    1.912805    1.923215
   17.000000    2.166918    2.030924    2.077147
   17.500000    2.277086    2.268688    2.323924
   18.000000    2.476684    2.581597    2.590839
   18.500000    2.943590    2.937831    3.067467
   19.000000    3.142422    3.127750    3.362581
   19.500000    3.278705    3.345293    3.545937
   20.000000    3.573897    3.254122    3.321251
   20.500000    3.284503    3.057307    3.046189
```

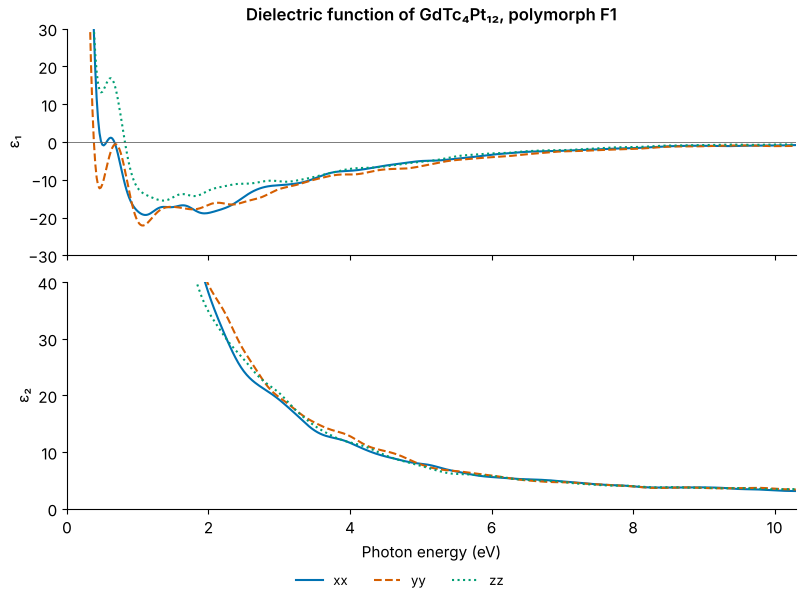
Ordering F1-1 (Cm). The real (top) and imaginary (bottom) diagonal parts of the dielectric tensor from independent transitions in r²SCAN+rVV10+U, with the free electrons' term. It is drawn from 0.1 eV, with the scales cut.

The table gives the tensor that results, in the axes above, each value as a mean over 0.02 eV. The complex index is n + ik = √ε, the absorption coefficient is α = 4πk/λ, and the reflectance face on is |(√ε − 1)/(√ε + 1)|². In the table n, k and α are those of the mean of the tensor's diagonal, and R is the mean over its three principal polarisations.

| Energy (eV) | ε₁ xx | ε₁ yy | ε₁ zz | ε₂ xx | ε₂ yy | ε₂ zz | n | k | α (1/µm) | R (%) |
| --- | --- | --- | --- | --- | --- | --- | --- | --- | --- | --- |
| 0.2 | 263.15 | 212.80 | 227.96 | 390.61 | 457.28 | 342.42 | 18.649 | 10.638 | 21.56 | 85.0 |
| 0.3 | 101.29 | 55.31 | 85.78 | 348.43 | 368.57 | 295.37 | 14.625 | 11.537 | 35.08 | 84.5 |
| 0.4 | 19.17 | -5.72 | 23.36 | 262.37 | 260.33 | 216.52 | 11.379 | 10.827 | 43.89 | 83.1 |
| 0.5 | -0.74 | -11.20 | 13.26 | 192.54 | 188.97 | 160.36 | 9.515 | 9.492 | 48.10 | 81.0 |
| 0.6 | 0.99 | -3.75 | 16.77 | 156.31 | 153.04 | 135.36 | 8.746 | 8.475 | 51.54 | 79.0 |
| 0.7 | -1.73 | -0.66 | 13.14 | 139.47 | 137.09 | 126.48 | 8.306 | 8.087 | 57.38 | 78.1 |
| 0.8 | -9.74 | -5.81 | 2.18 | 124.69 | 127.50 | 117.54 | 7.709 | 7.993 | 64.81 | 77.9 |
| 0.9 | -15.68 | -14.86 | -7.56 | 108.82 | 115.36 | 104.10 | 6.981 | 7.838 | 71.49 | 77.7 |
| 1.0 | -18.35 | -21.00 | -12.20 | 94.90 | 99.95 | 90.42 | 6.303 | 7.544 | 76.46 | 77.1 |
| 1.1 | -19.32 | -21.98 | -13.83 | 83.19 | 85.57 | 79.55 | 5.762 | 7.182 | 80.07 | 76.3 |
| 1.2 | -18.67 | -20.15 | -14.70 | 73.57 | 75.05 | 71.06 | 5.363 | 6.827 | 83.03 | 75.4 |
| 1.3 | -17.46 | -18.24 | -15.36 | 66.76 | 68.03 | 63.82 | 5.066 | 6.534 | 86.09 | 74.5 |
| 1.4 | -17.21 | -17.32 | -15.45 | 61.58 | 62.90 | 57.25 | 4.804 | 6.304 | 89.45 | 73.8 |
| 1.5 | -17.24 | -17.19 | -14.64 | 56.60 | 58.47 | 51.82 | 4.562 | 6.097 | 92.69 | 73.2 |
| 1.6 | -16.84 | -17.39 | -13.86 | 52.43 | 54.33 | 48.01 | 4.359 | 5.918 | 95.97 | 72.6 |
| 1.7 | -16.99 | -17.71 | -13.99 | 49.33 | 50.31 | 44.83 | 4.159 | 5.790 | 99.76 | 72.3 |
| 1.8 | -18.01 | -17.83 | -14.33 | 46.07 | 46.30 | 41.18 | 3.926 | 5.669 | 103.42 | 72.1 |
| 1.9 | -18.82 | -17.43 | -13.84 | 42.09 | 42.54 | 37.53 | 3.695 | 5.509 | 106.09 | 71.7 |
| 2.0 | -18.80 | -16.65 | -12.87 | 38.10 | 39.52 | 34.79 | 3.513 | 5.333 | 108.11 | 71.1 |
| 2.1 | -18.31 | -16.12 | -12.21 | 34.65 | 37.31 | 32.77 | 3.367 | 5.185 | 110.35 | 70.6 |
| 2.2 | -17.73 | -16.21 | -11.81 | 31.60 | 35.31 | 30.89 | 3.220 | 5.062 | 112.87 | 70.3 |
| 2.3 | -16.96 | -16.54 | -11.41 | 28.74 | 32.90 | 29.19 | 3.067 | 4.937 | 115.09 | 70.0 |
| 2.4 | -15.86 | -16.44 | -11.13 | 26.21 | 30.25 | 27.76 | 2.925 | 4.799 | 116.74 | 69.5 |
| 2.5 | -14.56 | -15.91 | -11.07 | 24.25 | 27.92 | 26.36 | 2.808 | 4.661 | 118.12 | 69.0 |
| 2.6 | -13.37 | -15.41 | -10.98 | 22.86 | 25.96 | 24.86 | 2.707 | 4.536 | 119.55 | 68.4 |
| 2.7 | -12.47 | -14.94 | -10.70 | 21.86 | 24.03 | 23.45 | 2.614 | 4.420 | 120.97 | 67.9 |
| 2.8 | -11.90 | -14.21 | -10.37 | 21.02 | 22.17 | 22.32 | 2.533 | 4.310 | 122.32 | 67.4 |
| 2.9 | -11.60 | -13.27 | -10.25 | 20.18 | 20.71 | 21.42 | 2.463 | 4.216 | 123.92 | 66.9 |
| 3.0 | -11.45 | -12.48 | -10.40 | 19.24 | 19.67 | 20.43 | 2.388 | 4.141 | 125.92 | 66.6 |
| 3.1 | -11.31 | -11.97 | -10.53 | 18.18 | 18.76 | 19.15 | 2.298 | 4.068 | 127.82 | 66.5 |
| 3.2 | -11.11 | -11.56 | -10.36 | 17.07 | 17.75 | 17.81 | 2.202 | 3.983 | 129.17 | 66.3 |
| 3.3 | -10.81 | -11.06 | -10.03 | 15.91 | 16.75 | 16.64 | 2.114 | 3.886 | 129.97 | 65.9 |
| 3.4 | -10.33 | -10.48 | -9.65 | 14.77 | 15.90 | 15.59 | 2.038 | 3.783 | 130.35 | 65.4 |
| 3.5 | -9.65 | -9.96 | -9.22 | 13.80 | 15.21 | 14.64 | 1.979 | 3.677 | 130.45 | 64.7 |
| 3.6 | -8.92 | -9.50 | -8.75 | 13.13 | 14.60 | 13.85 | 1.936 | 3.578 | 130.57 | 63.9 |
| 3.7 | -8.31 | -9.07 | -8.32 | 12.71 | 14.08 | 13.17 | 1.907 | 3.493 | 130.99 | 63.1 |
| 3.8 | -7.92 | -8.74 | -7.89 | 12.43 | 13.69 | 12.55 | 1.882 | 3.424 | 131.88 | 62.4 |
| 3.9 | -7.74 | -8.61 | -7.46 | 12.10 | 13.33 | 12.06 | 1.853 | 3.372 | 133.28 | 62.0 |
| 4.0 | -7.63 | -8.61 | -7.12 | 11.63 | 12.80 | 11.71 | 1.811 | 3.327 | 134.88 | 61.8 |
| 4.1 | -7.47 | -8.54 | -6.94 | 11.07 | 12.09 | 11.39 | 1.757 | 3.277 | 136.16 | 61.6 |
| 4.2 | -7.21 | -8.25 | -6.86 | 10.51 | 11.37 | 11.02 | 1.705 | 3.216 | 136.92 | 61.4 |
| 4.3 | -6.91 | -7.83 | -6.81 | 10.01 | 10.82 | 10.53 | 1.659 | 3.152 | 137.37 | 61.0 |
| 4.4 | -6.58 | -7.48 | -6.69 | 9.59 | 10.46 | 9.98 | 1.620 | 3.089 | 137.74 | 60.5 |
| 4.5 | -6.26 | -7.25 | -6.47 | 9.23 | 10.17 | 9.43 | 1.586 | 3.029 | 138.17 | 60.0 |
| 4.6 | -5.99 | -7.15 | -6.19 | 8.93 | 9.84 | 8.96 | 1.553 | 2.976 | 138.76 | 59.5 |
| 4.7 | -5.76 | -7.11 | -5.91 | 8.62 | 9.42 | 8.58 | 1.516 | 2.925 | 139.35 | 59.2 |
| 4.8 | -5.50 | -7.01 | -5.66 | 8.33 | 8.88 | 8.25 | 1.478 | 2.871 | 139.67 | 58.8 |
| 4.9 | -5.25 | -6.77 | -5.47 | 8.10 | 8.31 | 7.93 | 1.442 | 2.813 | 139.69 | 58.4 |
| 5.0 | -5.06 | -6.44 | -5.30 | 7.94 | 7.82 | 7.58 | 1.412 | 2.755 | 139.63 | 57.8 |
| 5.1 | -4.98 | -6.07 | -5.09 | 7.77 | 7.42 | 7.21 | 1.383 | 2.700 | 139.58 | 57.3 |
| 5.2 | -4.94 | -5.68 | -4.84 | 7.50 | 7.11 | 6.85 | 1.353 | 2.643 | 139.30 | 56.8 |
| 5.3 | -4.83 | -5.31 | -4.54 | 7.15 | 6.89 | 6.51 | 1.328 | 2.579 | 138.56 | 56.0 |
| 5.4 | -4.64 | -5.00 | -4.17 | 6.83 | 6.76 | 6.26 | 1.315 | 2.516 | 137.70 | 55.0 |
| 5.5 | -4.44 | -4.78 | -3.81 | 6.58 | 6.65 | 6.14 | 1.311 | 2.462 | 137.26 | 54.0 |
| 5.6 | -4.26 | -4.62 | -3.57 | 6.33 | 6.51 | 6.11 | 1.305 | 2.419 | 137.32 | 53.2 |
| 5.7 | -4.06 | -4.46 | -3.43 | 6.08 | 6.34 | 6.04 | 1.294 | 2.378 | 137.38 | 52.5 |
| 5.8 | -3.82 | -4.30 | -3.28 | 5.86 | 6.18 | 5.93 | 1.283 | 2.334 | 137.22 | 51.8 |
| 5.9 | -3.58 | -4.17 | -3.14 | 5.70 | 6.03 | 5.84 | 1.278 | 2.293 | 137.13 | 51.0 |
| 6.0 | -3.36 | -4.05 | -3.04 | 5.59 | 5.87 | 5.78 | 1.272 | 2.259 | 137.37 | 50.4 |
| 6.1 | -3.19 | -3.93 | -3.00 | 5.50 | 5.69 | 5.66 | 1.261 | 2.228 | 137.75 | 49.9 |
| 6.2 | -3.04 | -3.80 | -2.93 | 5.40 | 5.50 | 5.47 | 1.244 | 2.193 | 137.78 | 49.4 |
| 6.3 | -2.88 | -3.64 | -2.79 | 5.30 | 5.29 | 5.28 | 1.231 | 2.149 | 137.25 | 48.7 |
| 6.4 | -2.73 | -3.44 | -2.60 | 5.24 | 5.12 | 5.16 | 1.229 | 2.106 | 136.59 | 47.7 |
| 6.5 | -2.61 | -3.25 | -2.45 | 5.21 | 5.00 | 5.10 | 1.232 | 2.071 | 136.42 | 46.8 |
| 6.6 | -2.53 | -3.08 | -2.35 | 5.16 | 4.90 | 5.06 | 1.234 | 2.043 | 136.70 | 46.2 |
| 6.7 | -2.48 | -2.92 | -2.27 | 5.10 | 4.81 | 5.00 | 1.232 | 2.018 | 137.05 | 45.6 |
| 6.8 | -2.43 | -2.76 | -2.21 | 5.03 | 4.73 | 4.95 | 1.229 | 1.995 | 137.46 | 45.1 |
| 6.9 | -2.39 | -2.60 | -2.20 | 4.93 | 4.69 | 4.88 | 1.225 | 1.974 | 138.06 | 44.6 |
| 7.0 | -2.34 | -2.50 | -2.18 | 4.82 | 4.69 | 4.75 | 1.216 | 1.954 | 138.63 | 44.3 |
| 7.1 | -2.27 | -2.45 | -2.12 | 4.72 | 4.65 | 4.58 | 1.204 | 1.931 | 138.95 | 43.9 |
| 7.2 | -2.21 | -2.42 | -1.99 | 4.62 | 4.57 | 4.45 | 1.193 | 1.905 | 139.03 | 43.4 |
| 7.3 | -2.15 | -2.34 | -1.88 | 4.51 | 4.46 | 4.37 | 1.184 | 1.878 | 138.92 | 42.9 |
| 7.4 | -2.06 | -2.25 | -1.80 | 4.39 | 4.37 | 4.29 | 1.177 | 1.850 | 138.72 | 42.3 |
| 7.5 | -1.97 | -2.17 | -1.70 | 4.30 | 4.30 | 4.20 | 1.171 | 1.822 | 138.47 | 41.7 |
| 7.6 | -1.88 | -2.09 | -1.58 | 4.23 | 4.23 | 4.12 | 1.169 | 1.794 | 138.16 | 41.0 |
| 7.7 | -1.79 | -2.02 | -1.47 | 4.17 | 4.15 | 4.10 | 1.170 | 1.769 | 138.02 | 40.3 |
| 7.8 | -1.72 | -1.94 | -1.40 | 4.12 | 4.09 | 4.09 | 1.172 | 1.750 | 138.35 | 39.8 |
| 7.9 | -1.69 | -1.88 | -1.38 | 4.05 | 4.03 | 4.07 | 1.167 | 1.735 | 138.93 | 39.4 |
| 8.0 | -1.64 | -1.83 | -1.35 | 3.95 | 3.94 | 4.00 | 1.155 | 1.715 | 139.09 | 39.1 |
| 8.1 | -1.54 | -1.76 | -1.30 | 3.84 | 3.83 | 3.90 | 1.144 | 1.686 | 138.44 | 38.5 |
| 8.2 | -1.42 | -1.63 | -1.21 | 3.78 | 3.72 | 3.82 | 1.142 | 1.652 | 137.26 | 37.6 |
| 8.3 | -1.31 | -1.48 | -1.10 | 3.75 | 3.67 | 3.77 | 1.151 | 1.619 | 136.21 | 36.5 |
| 8.4 | -1.21 | -1.35 | -0.99 | 3.74 | 3.67 | 3.77 | 1.168 | 1.596 | 135.87 | 35.6 |
| 8.5 | -1.14 | -1.25 | -0.94 | 3.74 | 3.71 | 3.80 | 1.183 | 1.584 | 136.49 | 35.0 |
| 8.6 | -1.09 | -1.19 | -0.94 | 3.75 | 3.75 | 3.80 | 1.192 | 1.579 | 137.64 | 34.7 |
| 8.7 | -1.05 | -1.18 | -0.92 | 3.75 | 3.77 | 3.76 | 1.194 | 1.573 | 138.71 | 34.5 |
| 8.8 | -1.01 | -1.18 | -0.87 | 3.75 | 3.75 | 3.73 | 1.196 | 1.566 | 139.64 | 34.2 |
| 8.9 | -1.00 | -1.17 | -0.84 | 3.77 | 3.71 | 3.72 | 1.196 | 1.559 | 140.66 | 34.1 |
| 9.0 | -1.01 | -1.13 | -0.83 | 3.77 | 3.66 | 3.70 | 1.194 | 1.554 | 141.71 | 33.9 |
| 9.1 | -1.03 | -1.08 | -0.81 | 3.75 | 3.63 | 3.66 | 1.190 | 1.545 | 142.51 | 33.7 |
| 9.2 | -1.05 | -1.03 | -0.76 | 3.72 | 3.60 | 3.62 | 1.188 | 1.535 | 143.17 | 33.5 |
| 9.3 | -1.08 | -0.97 | -0.72 | 3.65 | 3.60 | 3.62 | 1.187 | 1.527 | 143.96 | 33.3 |
| 9.4 | -1.09 | -0.94 | -0.70 | 3.56 | 3.62 | 3.64 | 1.185 | 1.521 | 144.88 | 33.1 |
| 9.5 | -1.04 | -0.92 | -0.72 | 3.48 | 3.64 | 3.64 | 1.184 | 1.515 | 145.92 | 33.0 |
| 9.6 | -0.99 | -0.92 | -0.76 | 3.45 | 3.66 | 3.61 | 1.181 | 1.512 | 147.13 | 33.0 |
| 9.7 | -0.98 | -0.95 | -0.77 | 3.42 | 3.69 | 3.54 | 1.175 | 1.510 | 148.48 | 33.0 |
| 9.8 | -0.98 | -1.01 | -0.75 | 3.38 | 3.68 | 3.48 | 1.165 | 1.508 | 149.75 | 33.0 |
| 9.9 | -0.98 | -1.08 | -0.71 | 3.32 | 3.62 | 3.44 | 1.153 | 1.501 | 150.61 | 33.1 |
| 10.0 | -0.96 | -1.10 | -0.68 | 3.24 | 3.53 | 3.42 | 1.142 | 1.489 | 150.88 | 32.9 |
| 10.1 | -0.92 | -1.08 | -0.65 | 3.18 | 3.46 | 3.43 | 1.137 | 1.475 | 151.01 | 32.6 |
| 10.2 | -0.86 | -1.06 | -0.66 | 3.14 | 3.41 | 3.45 | 1.137 | 1.467 | 151.67 | 32.4 |
| 10.5 | -0.82 | -1.06 | -0.81 | 3.08 | 3.37 | 3.35 | 1.116 | 1.463 | 155.65 | 32.5 |
| 11.0 | -0.73 | -1.24 | -0.81 | 2.87 | 2.93 | 2.93 | 1.031 | 1.411 | 157.29 | 32.6 |
| 11.5 | -0.59 | -1.01 | -0.60 | 2.71 | 2.49 | 2.69 | 0.999 | 1.315 | 153.31 | 30.4 |
| 12.0 | -0.57 | -0.71 | -0.38 | 2.58 | 2.23 | 2.56 | 0.991 | 1.239 | 150.72 | 28.1 |
| 12.5 | -0.45 | -0.55 | -0.47 | 2.31 | 2.22 | 2.61 | 0.984 | 1.208 | 153.07 | 27.1 |
| 13.0 | -0.29 | -0.32 | -0.47 | 2.18 | 1.86 | 2.21 | 0.937 | 1.111 | 146.45 | 24.9 |
| 13.5 | -0.18 | -0.01 | -0.28 | 2.08 | 1.91 | 2.04 | 0.963 | 1.042 | 142.60 | 22.0 |
| 14.0 | 0.01 | 0.21 | -0.06 | 1.99 | 2.00 | 1.92 | 1.005 | 0.979 | 138.90 | 19.3 |
| 14.5 | 0.10 | 0.16 | 0.13 | 1.94 | 2.04 | 1.86 | 1.019 | 0.954 | 140.19 | 18.3 |
| 15.0 | 0.23 | 0.21 | 0.21 | 1.91 | 2.03 | 1.88 | 1.042 | 0.932 | 141.65 | 17.3 |
| 15.5 | 0.45 | 0.28 | 0.42 | 1.97 | 2.06 | 1.86 | 1.092 | 0.900 | 141.36 | 15.8 |
| 16.0 | 0.43 | 0.30 | 0.45 | 1.98 | 1.95 | 1.90 | 1.090 | 0.892 | 144.63 | 15.6 |
| 16.5 | 0.56 | 0.53 | 0.62 | 1.97 | 1.88 | 1.82 | 1.128 | 0.838 | 140.20 | 13.7 |
| 17.0 | 0.75 | 0.69 | 0.83 | 2.12 | 2.00 | 1.94 | 1.206 | 0.836 | 144.02 | 13.3 |
| 17.5 | 0.78 | 0.92 | 1.09 | 2.21 | 2.21 | 2.24 | 1.292 | 0.858 | 152.26 | 13.8 |
| 18.0 | 0.94 | 0.98 | 1.12 | 2.46 | 2.54 | 2.61 | 1.368 | 0.927 | 169.17 | 15.4 |
| 18.5 | 0.81 | 0.94 | 0.84 | 3.01 | 3.03 | 3.17 | 1.423 | 1.079 | 202.23 | 19.1 |
| 19.0 | 0.35 | 0.36 | 0.49 | 3.21 | 3.29 | 3.42 | 1.365 | 1.210 | 233.01 | 22.6 |
| 19.5 | 0.08 | -0.19 | -0.22 | 3.28 | 3.49 | 3.51 | 1.288 | 1.330 | 262.87 | 26.4 |
| 20.0 | -0.36 | -0.59 | -0.65 | 3.43 | 3.12 | 3.28 | 1.180 | 1.387 | 281.12 | 29.3 |
| 20.5 | -1.11 | -0.92 | -1.13 | 3.20 | 2.98 | 2.98 | 1.043 | 1.463 | 304.07 | 33.9 |

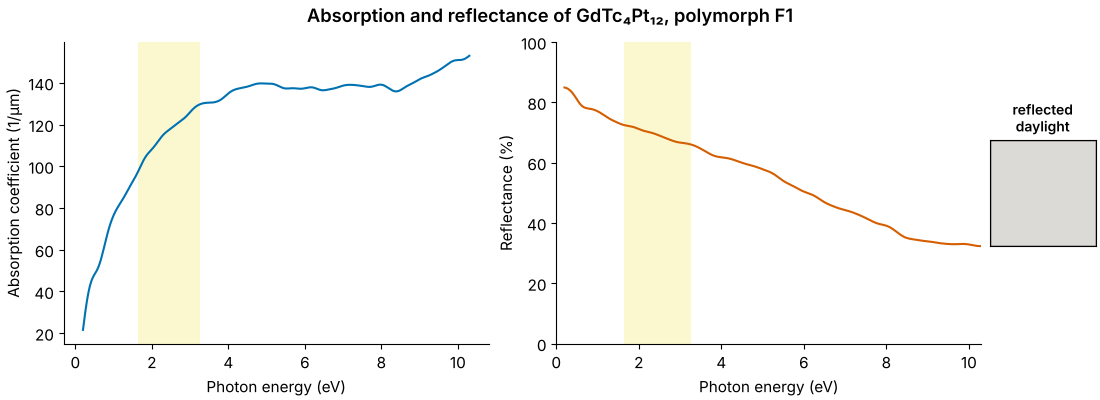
Ordering F1-1 (Cm). The absorption coefficient of the mean permittivity (left), and the reflectance face on as a mean over polarisations, smoothed by 0.05 eV (middle). Yellow marks the visible range. The square is the colour of reflected daylight.

Reflected daylight has the CIELAB coordinates L* 87, a* 0, b* 2, which is light grey.

### Energy loss and films

A fast electron loses energy in proportion to −Im(1/ε), which peaks at a plasmon, where ε₁ passes through zero. A peak at which ε₁ stays far from zero comes from transitions between bands, and the main plasmon can lie above the range shown. Local fields, which are left out, move such peaks.

A free-standing film of thickness d passes the share |(1 − r²) e^(iδ) / (1 − r² e^(2iδ))|² of the light, with r = (√ε − 1)/(√ε + 1) and δ = 2π √ε d/λ. The table gives it in %, for the mean permittivity.

| Wavelength (nm) | 5 nm | 20 nm | 50 nm |
| --- | --- | --- | --- |
| 193 | 46.4 | 6.6 | 0.1 |
| 248 | 40.7 | 4.9 | 0.1 |
| 355 | 33.5 | 3.8 | 0.1 |
| 405 | 30.1 | 3.4 | 0.1 |
| 486 | 27.9 | 3.2 | 0.1 |
| 589 | 25.3 | 3.0 | 0.1 |
| 656 | 24.0 | 2.9 | 0.1 |
| 1064 | 21.7 | 2.8 | 0.2 |
| 1550 | 19.7 | 2.7 | 0.4 |
| 2500 | 21.7 | 3.2 | 0.6 |

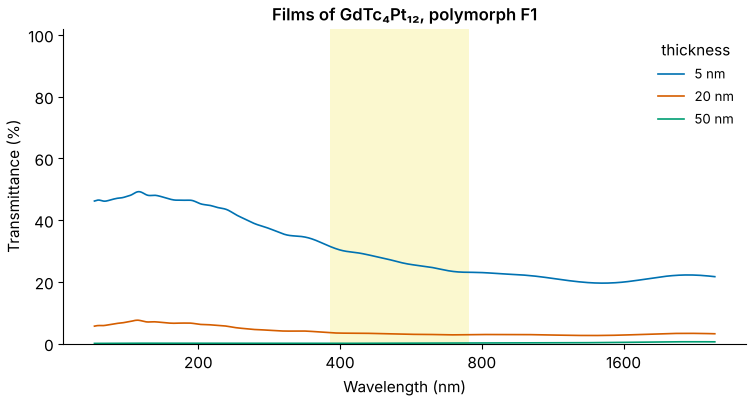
Ordering F1-1 (Cm). The transmittance of free-standing films of fine grains. Yellow marks the visible range.

### Error bars

Each value was found again on each mesh alone. Its error bar is their standard deviation. The meshes are close to each other, and all have the same count along a₂ and a₃, so that covers only part of the sampling's error, and not the smearing, the functional or the assumed damping. Every mesh has the carriers' plasma energies, whose own error is left out.

|  | Value | 2×2×2 | 3×2×2 | 4×2×2 | ± |
| --- | --- | --- | --- | --- | --- |
| Reflectance at 193 nm (%) | 47.5 | 48.3 | 46.5 | 47.8 | 0.9 |
| Reflectance at 450 nm (%) | 67.6 | 69.8 | 65.9 | 67.1 | 2.0 |
| Reflectance at 589 nm (%) | 70.6 | 71.9 | 70.2 | 69.7 | 1.2 |
| Reflectance at 1550 nm (%) | 77.9 | 78.7 | 77.3 | 77.7 | 0.7 |

## Ordering F1-45 (Cm)

### Set-up

The cell has 34 atoms, and these vectors in Å, which fix the axes x, y and z and all fractional coordinates: a₁ = (0.0000, -3.9036, 0.0000); a₂ = (-8.1244, 1.9518, 0.0053); a₃ = (0.0149, 0.0000, -16.5192). The ground state is that of r²SCAN+rVV10 in VASP, at 600 eV on a 9×4×2 mesh, with 588 valence electrons. A Hubbard U − J of 2.6 eV on the f shell of Gd is added, as calculated in VASP for this composition, chosen within the range tried to match HSE06's moment, and the structure is kept as it was relaxed, without a U and with the relaxation's own spins. That relaxation ended with no gap. The spins are parallel, as in the relaxation, which need not be the lowest order.

```
       N       E                     dE             d eps       ncg     rms          rms(c)
DAV:   1     0.153566394921E+05    0.15357E+05   -0.35326E+05 54120   0.260E+03
DAV:   2     0.822256030576E+03   -0.14534E+05   -0.14139E+05 55576   0.106E+03
DAV:   3    -0.161157255970E+04   -0.24338E+04   -0.22954E+04 68328   0.432E+02
DAV:   4    -0.189398114751E+04   -0.28241E+03   -0.25099E+03 77268   0.157E+02
DAV:   5    -0.192955390119E+04   -0.35573E+02   -0.32328E+02 88504   0.485E+01
DAV:   6    -0.193322738636E+04   -0.36735E+01   -0.34609E+01 97736   0.141E+01    0.429E+02
DAV:   7    -0.152150981325E+04    0.41172E+03   -0.14843E+02 75560   0.438E+01    0.289E+02
DAV:   8    -0.153287066076E+04   -0.11361E+02   -0.91092E+01 75576   0.598E+01    0.132E+02
DAV:   9    -0.153350246648E+04   -0.63181E+00   -0.59746E+01 76144   0.304E+01    0.755E+01
DAV:  10    -0.152685001653E+04    0.66524E+01   -0.19563E+01 70568   0.162E+01    0.353E+01
DAV:  11    -0.152583125846E+04    0.10188E+01   -0.98158E+00 80240   0.116E+01    0.252E+01
DAV:  12    -0.152459112027E+04    0.12401E+01   -0.51651E+00 77328   0.820E+00    0.179E+01
DAV:  13    -0.152454432482E+04    0.46795E-01   -0.20688E+00 74320   0.561E+00    0.142E+01
DAV:  14    -0.152439549661E+04    0.14883E+00   -0.52419E-01 74256   0.348E+00    0.102E+01
DAV:  15    -0.152442324938E+04   -0.27753E-01   -0.22592E-01 81408   0.230E+00    0.755E+00
DAV:  16    -0.152440508473E+04    0.18165E-01   -0.27230E-01 78496   0.264E+00    0.448E+00
DAV:  17    -0.152437688518E+04    0.28200E-01   -0.20369E-01 80832   0.217E+00    0.372E+00
DAV:  18    -0.152438006431E+04   -0.31791E-02   -0.38231E-02 82504   0.574E-01    0.309E+00
DAV:  19    -0.152437945485E+04    0.60946E-03   -0.45530E-03 95368   0.228E-01    0.263E+00
DAV:  20    -0.152437350338E+04    0.59515E-02   -0.19517E-02 78352   0.530E-01    0.131E+00
DAV:  21    -0.152437328349E+04    0.21989E-03   -0.59877E-03 78456   0.313E-01    0.467E-01
DAV:  22    -0.152437291373E+04    0.36976E-03   -0.18409E-03 76296   0.194E-01    0.283E-01
DAV:  23    -0.152437276583E+04    0.14789E-03   -0.60642E-04 81192   0.109E-01    0.247E-01
DAV:  24    -0.152437273322E+04    0.32614E-04   -0.29386E-04 74608   0.740E-02    0.195E-01
DAV:  25    -0.152437273931E+04   -0.60913E-05   -0.23021E-04 69408   0.552E-02    0.157E-01
DAV:  26    -0.152437275438E+04   -0.15065E-04   -0.65228E-05 51272   0.427E-02    0.759E-02
DAV:  27    -0.152437276827E+04   -0.13890E-04   -0.28651E-05 35976   0.228E-02    0.349E-02
DAV:  28    -0.152437277250E+04   -0.42337E-05   -0.14444E-05 30048   0.188E-02
   1 F= -.15243728E+04 E0= -.15243010E+04  d E =-.143453E+00  mag=   -14.1316
```

Further known sources of error: the limited number of empty bands.
